# The orderings of Ca3Cr2Ga2O3F18 on framework F1

The nominal charges in Ca3Cr2Ga2O3F18 are Ca +2, Cr +6, Ga +3, O -2 and F -1. This lists ways in which its elements can be arranged on one framework, each relaxed, atoms and cell together. These energies come from a learned interatomic potential, not from DFT, and are for static structures at zero pressure.

Framework F1 was taken from state S1. In its cell of 56 atoms, Cr and Ga share sites, which gives 70 arrangements. With the shared sites taken as alike it has space group P1, and 2 symmetry operations map the cell on itself. Symmetry leaves 38 distinct ones, and all were relaxed.

The mean cell, in Å and degrees: a 7.279, b 9.066, c 12.772, α 70.6, β 80.3, γ 86.7
Its other atoms, in fractional coordinates:
Ca 0.940 0.764 0.743
Ca 0.279 0.039 0.785
Ca 0.363 0.387 0.511
Ca 0.440 0.763 0.242
Ca 0.779 0.038 0.284
Ca 0.863 0.387 0.011
O 0.397 0.604 0.840
O 0.451 0.481 0.830
O 0.841 0.264 0.742
O 0.898 0.602 0.340
O 0.950 0.478 0.331
O 0.339 0.265 0.242
F 0.120 0.092 0.931
F 0.080 0.825 0.879
F 0.208 0.301 0.706
F 0.499 0.841 0.601
F 0.192 0.662 0.635
F 0.045 0.448 0.553
F 0.796 0.653 0.921
F 0.117 0.990 0.650
F 0.828 0.580 0.686
F 0.756 0.928 0.958
F 0.686 0.921 0.727
F 0.471 0.145 0.617
F 0.882 0.893 0.547
F 0.518 0.554 0.561
F 0.500 0.109 0.856
F 0.850 0.164 0.548
F 0.726 0.230 0.951
F 0.025 0.458 0.831
F 0.620 0.092 0.431
F 0.580 0.824 0.379
F 0.707 0.301 0.206
F 0.999 0.842 0.101
F 0.692 0.663 0.135
F 0.545 0.449 0.053
F 0.296 0.653 0.421
F 0.617 0.990 0.149
F 0.327 0.580 0.186
F 0.257 0.928 0.458
F 0.187 0.921 0.227
F 0.971 0.145 0.117
F 0.382 0.894 0.047
F 0.017 0.555 0.062
F 0.000 0.109 0.356
F 0.351 0.164 0.048
F 0.225 0.229 0.451
F 0.524 0.457 0.331
The shared sites:
1 0.396 0.743 0.513
2 0.658 0.013 0.578
3 0.569 0.063 0.995
4 0.004 0.435 0.696
5 0.896 0.743 0.014
6 0.159 0.014 0.078
7 0.069 0.063 0.495
8 0.502 0.434 0.196

Each line gives the elements on the shared sites in that order, the space group before relaxing if it isn't P1, the number of arrangements that symmetry makes the same as this one, the relaxed volume in Å³/atom, and the energy in meV per atom above the lowest state of Ca3Cr2Ga2O3F18 that the search found. 

Ga Ga Cr Cr Ga Ga Cr Cr, ×1, 13.83, +3.2
Cr Ga Ga Cr Ga Ga Cr Cr, ×2, 13.83, +1.7
Cr Ga Ga Ga Ga Cr Cr Cr, ×2, 13.99, +54.7
Ga Cr Cr Ga Cr Ga Ga Cr, ×2, 13.98, +54.3
Cr Ga Cr Ga Cr Ga Cr Ga, ×1, 14.11, +105.3
Cr Cr Ga Ga Cr Ga Ga Cr, ×2, 13.98, +53.2
Ga Ga Cr Ga Ga Cr Cr Cr, ×2, 13.98, +56.0
Cr Cr Cr Ga Ga Ga Cr Ga, ×2, 14.10, +106.9
Cr Cr Ga Ga Cr Ga Cr Ga, ×2, 14.12, +106.0
Ga Cr Ga Ga Ga Cr Cr Cr, ×2, 13.98, +56.3
Cr Ga Cr Ga Cr Ga Ga Cr, ×2, 13.98, +52.8
Ga Cr Cr Ga Cr Ga Cr Ga, ×2, 14.10, +106.9
Cr Cr Ga Ga Cr Cr Ga Ga, ×1, 14.14, +106.1
Ga Ga Ga Ga Cr Cr Cr Cr, ×2, 13.99, +54.4
Cr Cr Cr Ga Ga Ga Ga Cr, ×2, 13.98, +54.5
Ga Ga Ga Cr Cr Ga Cr Cr, ×2, 13.83, +1.7
Ga Cr Ga Cr Ga Cr Ga Cr, ×1, 13.82, +3.7
Ga Cr Ga Cr Ga Ga Cr Cr, ×2, 13.82, +3.7
Ga Cr Cr Ga Ga Ga Cr Cr, ×2, 13.98, +55.9
Cr Ga Ga Ga Cr Cr Ga Cr, ×2, 13.99, +53.2
Ga Cr Ga Ga Cr Cr Cr Ga, ×2, 14.12, +107.3
Ga Ga Cr Ga Cr Cr Ga Cr, ×2, 13.98, +54.6
Cr Cr Ga Ga Ga Ga Cr Cr, ×2, 13.98, +55.0
Ga Cr Cr Ga Ga Cr Ga Cr, ×2, 13.98, +56.2
Cr Ga Ga Ga Cr Ga Cr Cr, ×2, 13.98, +53.0
Cr Cr Cr Ga Cr Ga Ga Ga, ×2, 14.12, +105.7
Ga Ga Cr Ga Cr Ga Cr Cr, ×2, 13.98, +54.1
Cr Cr Ga Ga Ga Cr Ga Cr, ×2, 13.99, +54.9
Cr Cr Ga Cr Ga Ga Ga Cr, ×2, 13.82, +1.9
Ga Cr Cr Cr Ga Ga Ga Cr, ×2, 13.83, +3.4
Ga Cr Ga Cr Cr Ga Cr Ga, ×2, 13.98, +54.8
Cr Ga Ga Cr Cr Ga Ga Cr, ×1, 13.81, 0.0
Ga Cr Ga Cr Cr Ga Ga Cr, ×2, 13.82, +1.9
Cr Ga Cr Ga Ga Ga Cr Cr, ×2, 13.99, +54.3
Ga Cr Ga Ga Cr Cr Ga Cr, ×2, 13.98, +54.7
Cr Cr Ga Ga Ga Cr Cr Ga, ×2, 14.12, +107.4
Ga Cr Ga Ga Cr Ga Cr Cr, ×2, 13.98, +54.7
Ga Cr Cr Ga Ga Cr Cr Ga, ×1, 14.10, +108.5

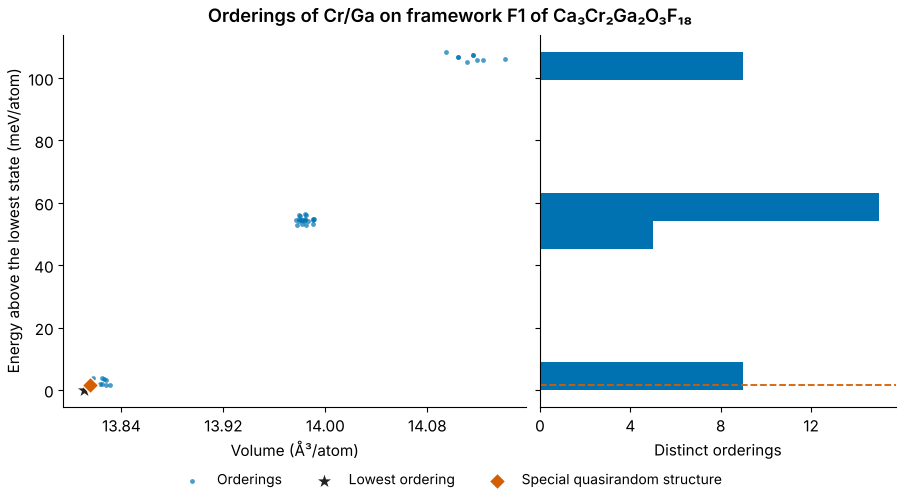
The 38 distinct orderings of Cr/Ga in the 56-atom cell of framework F1 lie from 0.0 to +108.5 meV/atom once relaxed. The special quasirandom structure lies at +1.7. The mean over all arrangements is +54.5.
